# Raman spectra of a single crystal: LiLaYGe3Se9Cl, polymorph F1

The nominal charges in LiLaYGe3Se9Cl are Li +1, La +3, Y +3, Ge +4, Se -2 and Cl -1.

## Ordering F1-1 (Pm)

It stands for 84% of the polymorph at 300 K. Its modes are its own, so what follows isn't averaged with other orderings.

The modes are from r²SCAN+rVV10, and the response to a field from r²SCAN, in our DFT code.

A single crystal shows a mode's Raman tensor entry by entry. With the laser polarised along i and the analyser along j, a line's area goes as the square of the entry ij, summed over a degenerate mode's partners, times (ν₀ − ν)⁴ (n + 1)/ν, as in a powder. So turning the crystal sorts the lines by symmetry. The tensors are those calculated for the Raman spectrum, in the Cartesian axes of the relaxed cell, and are printed in its log.

The largest area is that of the mode at 211 cm⁻¹ (A′) in the geometry yy, where the squared entry is 202.1291 Å⁴/amu. With that as 100, at 532 nm and 300 K, the areas are:

| cm⁻¹ | Symmetry | xx | yy | zz | yz | xz | xy |
| --- | --- | --- | --- | --- | --- | --- | --- |
| 27.6 | A″ | 0.0 | 0.0 | 0.0 | 1.8 | 5.9 | 0.0 |
| 28.3 | A′ | 4.0 | 8.0 | 11.8 | 0.0 | 0.0 | 36.5 |
| 30.3 | A″ | 0.0 | 0.0 | 0.0 | 7.9 | 19.4 | 0.0 |
| 33.7 | A′ | 1.0 | 41.8 | 0.8 | 0.0 | 0.0 | 0.0 |
| 36.9 | A′ | 1.0 | 57.1 | 7.3 | 0.0 | 0.0 | 21.8 |
| 37.8 | A″ | 0.0 | 0.0 | 0.0 | 0.3 | 0.8 | 0.0 |
| 38.0 | A′ | 21.9 | 1.0 | 0.0 | 0.0 | 0.0 | 3.5 |
| 38.8 | A′ | 9.6 | 6.9 | 4.9 | 0.0 | 0.0 | 1.4 |
| 39.1 | A″ | 0.0 | 0.0 | 0.0 | 9.4 | 1.7 | 0.0 |
| 42.9 | A″ | 0.0 | 0.0 | 0.0 | 0.1 | 0.1 | 0.0 |
| 44.6 | A′ | 0.4 | 3.8 | 0.1 | 0.0 | 0.0 | 3.1 |
| 47.8 | A″ | 0.0 | 0.0 | 0.0 | 0.0 | 0.5 | 0.0 |
| 50.0 | A″ | 0.0 | 0.0 | 0.0 | 5.5 | 4.2 | 0.0 |
| 50.6 | A′ | 4.0 | 7.8 | 6.6 | 0.0 | 0.0 | 5.3 |
| 52.3 | A′ | 0.6 | 0.1 | 8.9 | 0.0 | 0.0 | 9.3 |
| 52.4 | A″ | 0.0 | 0.0 | 0.0 | 2.4 | 0.6 | 0.0 |
| 53.2 | A′ | 0.4 | 2.2 | 2.8 | 0.0 | 0.0 | 1.8 |
| 56.2 | A″ | 0.0 | 0.0 | 0.0 | 0.0 | 0.7 | 0.0 |
| 57.4 | A′ | 9.2 | 0.7 | 13.2 | 0.0 | 0.0 | 1.1 |
| 60.0 | A′ | 0.1 | 0.3 | 0.3 | 0.0 | 0.0 | 0.1 |
| 60.0 | A″ | 0.0 | 0.0 | 0.0 | 2.0 | 1.5 | 0.0 |
| 61.0 | A′ | 0.0 | 0.1 | 0.0 | 0.0 | 0.0 | 2.2 |
| 61.7 | A′ | 12.7 | 18.6 | 2.8 | 0.0 | 0.0 | 1.7 |
| 61.9 | A″ | 0.0 | 0.0 | 0.0 | 3.2 | 0.0 | 0.0 |
| 64.1 | A′ | 5.6 | 1.7 | 0.0 | 0.0 | 0.0 | 4.1 |
| 64.5 | A″ | 0.0 | 0.0 | 0.0 | 11.2 | 0.3 | 0.0 |
| 65.5 | A′ | 3.0 | 0.3 | 3.9 | 0.0 | 0.0 | 0.0 |
| 65.5 | A″ | 0.0 | 0.0 | 0.0 | 3.6 | 0.0 | 0.0 |
| 67.3 | A′ | 0.5 | 1.2 | 0.0 | 0.0 | 0.0 | 2.9 |
| 68.6 | A″ | 0.0 | 0.0 | 0.0 | 0.0 | 0.6 | 0.0 |
| 69.1 | A″ | 0.0 | 0.0 | 0.0 | 0.0 | 0.2 | 0.0 |
| 70.0 | A′ | 1.1 | 1.8 | 8.0 | 0.0 | 0.0 | 0.3 |
| 70.3 | A′ | 0.0 | 2.0 | 3.8 | 0.0 | 0.0 | 0.3 |
| 70.5 | A″ | 0.0 | 0.0 | 0.0 | 0.6 | 0.0 | 0.0 |
| 72.6 | A′ | 0.4 | 16.7 | 12.9 | 0.0 | 0.0 | 0.4 |
| 73.6 | A″ | 0.0 | 0.0 | 0.0 | 13.7 | 2.2 | 0.0 |
| 74.3 | A′ | 0.0 | 0.1 | 1.4 | 0.0 | 0.0 | 0.7 |
| 74.7 | A″ | 0.0 | 0.0 | 0.0 | 1.3 | 0.0 | 0.0 |
| 75.7 | A′ | 0.2 | 5.2 | 1.8 | 0.0 | 0.0 | 2.3 |
| 75.9 | A′ | 0.6 | 16.3 | 7.1 | 0.0 | 0.0 | 0.2 |
| 76.6 | A″ | 0.0 | 0.0 | 0.0 | 15.8 | 3.0 | 0.0 |
| 77.4 | A″ | 0.0 | 0.0 | 0.0 | 0.6 | 0.4 | 0.0 |
| 77.8 | A″ | 0.0 | 0.0 | 0.0 | 0.9 | 0.0 | 0.0 |
| 78.7 | A′ | 0.3 | 0.0 | 0.2 | 0.0 | 0.0 | 0.4 |
| 79.8 | A″ | 0.0 | 0.0 | 0.0 | 5.9 | 0.8 | 0.0 |
| 81.0 | A′ | 0.9 | 6.4 | 3.8 | 0.0 | 0.0 | 0.1 |
| 82.3 | A′ | 0.4 | 1.4 | 0.3 | 0.0 | 0.0 | 0.0 |
| 83.4 | A″ | 0.0 | 0.0 | 0.0 | 1.2 | 0.2 | 0.0 |
| 85.6 | A′ | 0.1 | 0.4 | 1.3 | 0.0 | 0.0 | 0.1 |
| 86.6 | A″ | 0.0 | 0.0 | 0.0 | 2.4 | 0.1 | 0.0 |
| 87.7 | A′ | 0.5 | 3.5 | 0.1 | 0.0 | 0.0 | 1.7 |
| 89.8 | A″ | 0.0 | 0.0 | 0.0 | 0.6 | 0.0 | 0.0 |
| 90.5 | A′ | 0.2 | 0.9 | 1.2 | 0.0 | 0.0 | 0.1 |
| 93.7 | A′ | 0.2 | 0.0 | 0.0 | 0.0 | 0.0 | 0.0 |
| 94.4 | A′ | 0.8 | 0.1 | 0.2 | 0.0 | 0.0 | 0.3 |
| 95.1 | A″ | 0.0 | 0.0 | 0.0 | 11.5 | 0.4 | 0.0 |
| 96.1 | A″ | 0.0 | 0.0 | 0.0 | 0.8 | 6.9 | 0.0 |
| 97.0 | A′ | 1.0 | 0.4 | 3.6 | 0.0 | 0.0 | 1.2 |
| 97.6 | A′ | 0.0 | 5.9 | 2.4 | 0.0 | 0.0 | 1.2 |
| 98.8 | A″ | 0.0 | 0.0 | 0.0 | 13.0 | 8.3 | 0.0 |
| 101.1 | A″ | 0.0 | 0.0 | 0.0 | 4.1 | 19.8 | 0.0 |
| 103.4 | A″ | 0.0 | 0.0 | 0.0 | 3.4 | 5.4 | 0.0 |
| 104.9 | A′ | 0.1 | 1.2 | 0.2 | 0.0 | 0.0 | 1.1 |
| 106.3 | A″ | 0.0 | 0.0 | 0.0 | 3.8 | 0.0 | 0.0 |
| 107.3 | A′ | 0.1 | 0.8 | 0.2 | 0.0 | 0.0 | 0.4 |
| 107.8 | A″ | 0.0 | 0.0 | 0.0 | 14.7 | 0.1 | 0.0 |
| 110.4 | A′ | 0.1 | 1.0 | 3.9 | 0.0 | 0.0 | 0.0 |
| 111.0 | A″ | 0.0 | 0.0 | 0.0 | 0.0 | 0.0 | 0.0 |
| 111.7 | A″ | 0.0 | 0.0 | 0.0 | 0.0 | 10.1 | 0.0 |
| 111.8 | A′ | 1.2 | 5.2 | 17.4 | 0.0 | 0.0 | 3.3 |
| 112.3 | A″ | 0.0 | 0.0 | 0.0 | 6.4 | 3.1 | 0.0 |
| 113.8 | A″ | 0.0 | 0.0 | 0.0 | 1.3 | 0.1 | 0.0 |
| 114.9 | A′ | 0.0 | 0.3 | 1.1 | 0.0 | 0.0 | 0.3 |
| 115.3 | A″ | 0.0 | 0.0 | 0.0 | 2.9 | 0.6 | 0.0 |
| 117.0 | A″ | 0.0 | 0.0 | 0.0 | 0.7 | 0.0 | 0.0 |
| 117.6 | A′ | 0.0 | 0.0 | 0.2 | 0.0 | 0.0 | 1.1 |
| 118.2 | A″ | 0.0 | 0.0 | 0.0 | 0.2 | 0.1 | 0.0 |
| 118.8 | A′ | 0.0 | 0.2 | 0.1 | 0.0 | 0.0 | 0.1 |
| 120.2 | A″ | 0.0 | 0.0 | 0.0 | 0.2 | 0.1 | 0.0 |
| 120.3 | A′ | 0.7 | 0.6 | 0.0 | 0.0 | 0.0 | 1.1 |
| 121.1 | A′ | 0.0 | 3.8 | 3.0 | 0.0 | 0.0 | 0.0 |
| 122.5 | A″ | 0.0 | 0.0 | 0.0 | 0.0 | 0.0 | 0.0 |
| 123.7 | A′ | 6.3 | 21.0 | 8.9 | 0.0 | 0.0 | 4.1 |
| 124.9 | A′ | 0.0 | 12.2 | 26.1 | 0.0 | 0.0 | 20.7 |
| 125.7 | A″ | 0.0 | 0.0 | 0.0 | 1.9 | 0.5 | 0.0 |
| 128.0 | A′ | 11.4 | 0.3 | 14.1 | 0.0 | 0.0 | 18.9 |
| 128.8 | A′ | 0.0 | 0.1 | 1.6 | 0.0 | 0.0 | 4.3 |
| 130.8 | A′ | 0.0 | 1.6 | 3.6 | 0.0 | 0.0 | 1.3 |
| 132.7 | A″ | 0.0 | 0.0 | 0.0 | 0.3 | 0.0 | 0.0 |
| 133.9 | A′ | 8.0 | 16.7 | 3.7 | 0.0 | 0.0 | 1.4 |
| 134.6 | A″ | 0.0 | 0.0 | 0.0 | 0.3 | 0.6 | 0.0 |
| 136.1 | A′ | 0.1 | 0.6 | 0.6 | 0.0 | 0.0 | 0.1 |
| 137.4 | A″ | 0.0 | 0.0 | 0.0 | 0.0 | 0.7 | 0.0 |
| 139.3 | A″ | 0.0 | 0.0 | 0.0 | 0.1 | 0.0 | 0.0 |
| 140.4 | A′ | 0.0 | 0.1 | 0.1 | 0.0 | 0.0 | 0.1 |
| 143.7 | A″ | 0.0 | 0.0 | 0.0 | 0.5 | 0.4 | 0.0 |
| 144.0 | A′ | 0.8 | 0.0 | 2.6 | 0.0 | 0.0 | 1.0 |
| 145.0 | A″ | 0.0 | 0.0 | 0.0 | 0.4 | 0.1 | 0.0 |
| 145.1 | A′ | 1.0 | 0.0 | 3.7 | 0.0 | 0.0 | 1.1 |
| 146.8 | A′ | 0.4 | 0.1 | 0.1 | 0.0 | 0.0 | 0.0 |
| 149.0 | A″ | 0.0 | 0.0 | 0.0 | 0.1 | 0.1 | 0.0 |
| 149.4 | A″ | 0.0 | 0.0 | 0.0 | 0.2 | 0.0 | 0.0 |
| 149.7 | A′ | 0.7 | 1.0 | 1.0 | 0.0 | 0.0 | 0.8 |
| 150.8 | A′ | 2.4 | 7.7 | 6.9 | 0.0 | 0.0 | 1.0 |
| 152.1 | A″ | 0.0 | 0.0 | 0.0 | 0.0 | 0.1 | 0.0 |
| 153.7 | A′ | 0.7 | 0.5 | 2.1 | 0.0 | 0.0 | 0.1 |
| 156.2 | A′ | 0.0 | 0.0 | 1.0 | 0.0 | 0.0 | 0.1 |
| 157.5 | A′ | 0.6 | 1.4 | 3.8 | 0.0 | 0.0 | 0.1 |
| 157.5 | A″ | 0.0 | 0.0 | 0.0 | 1.1 | 0.4 | 0.0 |
| 160.2 | A′ | 5.2 | 3.9 | 6.5 | 0.0 | 0.0 | 1.0 |
| 161.4 | A′ | 0.4 | 1.7 | 7.8 | 0.0 | 0.0 | 0.1 |
| 163.0 | A′ | 1.2 | 0.4 | 0.9 | 0.0 | 0.0 | 0.0 |
| 165.9 | A″ | 0.0 | 0.0 | 0.0 | 0.4 | 0.5 | 0.0 |
| 168.0 | A′ | 0.1 | 3.8 | 6.1 | 0.0 | 0.0 | 0.5 |
| 169.0 | A′ | 0.0 | 0.4 | 0.1 | 0.0 | 0.0 | 0.1 |
| 169.2 | A″ | 0.0 | 0.0 | 0.0 | 0.3 | 0.3 | 0.0 |
| 171.3 | A″ | 0.0 | 0.0 | 0.0 | 0.7 | 0.0 | 0.0 |
| 173.2 | A′ | 0.0 | 0.6 | 0.5 | 0.0 | 0.0 | 0.2 |
| 173.9 | A″ | 0.0 | 0.0 | 0.0 | 0.0 | 0.5 | 0.0 |
| 175.0 | A′ | 0.2 | 0.6 | 1.3 | 0.0 | 0.0 | 0.0 |
| 178.3 | A″ | 0.0 | 0.0 | 0.0 | 0.1 | 0.0 | 0.0 |
| 178.7 | A′ | 0.0 | 0.4 | 0.8 | 0.0 | 0.0 | 0.0 |
| 183.5 | A′ | 1.5 | 2.6 | 2.2 | 0.0 | 0.0 | 0.6 |
| 185.2 | A′ | 0.0 | 1.0 | 2.3 | 0.0 | 0.0 | 0.3 |
| 186.3 | A′ | 0.1 | 0.0 | 1.8 | 0.0 | 0.0 | 0.7 |
| 186.8 | A″ | 0.0 | 0.0 | 0.0 | 0.0 | 0.0 | 0.0 |
| 190.7 | A″ | 0.0 | 0.0 | 0.0 | 0.1 | 0.4 | 0.0 |
| 194.5 | A″ | 0.0 | 0.0 | 0.0 | 0.8 | 0.5 | 0.0 |
| 194.7 | A′ | 2.9 | 0.0 | 0.3 | 0.0 | 0.0 | 0.6 |
| 195.0 | A′ | 0.5 | 0.0 | 0.2 | 0.0 | 0.0 | 0.2 |
| 196.0 | A″ | 0.0 | 0.0 | 0.0 | 1.6 | 0.4 | 0.0 |
| 197.6 | A″ | 0.0 | 0.0 | 0.0 | 6.7 | 4.7 | 0.0 |
| 198.1 | A′ | 0.1 | 2.4 | 0.2 | 0.0 | 0.0 | 2.5 |
| 198.6 | A″ | 0.0 | 0.0 | 0.0 | 8.0 | 12.2 | 0.0 |
| 198.8 | A′ | 7.6 | 2.2 | 2.1 | 0.0 | 0.0 | 0.0 |
| 200.1 | A″ | 0.0 | 0.0 | 0.0 | 0.0 | 0.1 | 0.0 |
| 202.2 | A″ | 0.0 | 0.0 | 0.0 | 2.5 | 0.2 | 0.0 |
| 205.1 | A″ | 0.0 | 0.0 | 0.0 | 4.4 | 0.0 | 0.0 |
| 206.6 | A′ | 52.2 | 80.1 | 45.4 | 0.0 | 0.0 | 0.1 |
| 206.9 | A″ | 0.0 | 0.0 | 0.0 | 9.7 | 0.7 | 0.0 |
| 208.6 | A′ | 3.5 | 56.9 | 22.0 | 0.0 | 0.0 | 31.9 |
| 209.6 | A′ | 10.2 | 10.7 | 1.5 | 0.0 | 0.0 | 1.2 |
| 210.5 | A′ | 93.0 | 100.0 | 47.9 | 0.0 | 0.0 | 1.3 |
| 216.8 | A″ | 0.0 | 0.0 | 0.0 | 0.0 | 0.0 | 0.0 |
| 223.8 | A″ | 0.0 | 0.0 | 0.0 | 0.0 | 0.1 | 0.0 |
| 223.9 | A′ | 0.8 | 0.0 | 0.2 | 0.0 | 0.0 | 0.0 |
| 225.7 | A′ | 1.1 | 0.0 | 0.1 | 0.0 | 0.0 | 0.1 |
| 226.9 | A″ | 0.0 | 0.0 | 0.0 | 2.0 | 0.6 | 0.0 |
| 230.9 | A′ | 3.2 | 1.7 | 4.9 | 0.0 | 0.0 | 0.4 |
| 231.6 | A″ | 0.0 | 0.0 | 0.0 | 2.5 | 0.0 | 0.0 |
| 235.4 | A′ | 0.0 | 0.0 | 0.1 | 0.0 | 0.0 | 0.0 |
| 236.9 | A′ | 0.0 | 0.1 | 0.0 | 0.0 | 0.0 | 0.0 |
| 238.2 | A′ | 1.0 | 0.0 | 0.0 | 0.0 | 0.0 | 0.0 |
| 241.5 | A′ | 0.0 | 1.8 | 2.0 | 0.0 | 0.0 | 0.0 |
| 244.3 | A″ | 0.0 | 0.0 | 0.0 | 0.1 | 0.0 | 0.0 |
| 254.0 | A′ | 2.2 | 0.0 | 0.4 | 0.0 | 0.0 | 0.1 |
| 257.2 | A″ | 0.0 | 0.0 | 0.0 | 0.0 | 0.0 | 0.0 |
| 260.2 | A″ | 0.0 | 0.0 | 0.0 | 0.5 | 0.0 | 0.0 |
| 260.5 | A′ | 0.0 | 0.3 | 1.7 | 0.0 | 0.0 | 0.2 |
| 267.3 | A″ | 0.0 | 0.0 | 0.0 | 1.2 | 0.1 | 0.0 |
| 273.2 | A″ | 0.0 | 0.0 | 0.0 | 0.0 | 0.0 | 0.0 |
| 274.6 | A′ | 4.3 | 0.6 | 0.0 | 0.0 | 0.0 | 0.0 |
| 275.7 | A′ | 0.2 | 1.2 | 0.0 | 0.0 | 0.0 | 0.1 |
| 276.3 | A″ | 0.0 | 0.0 | 0.0 | 0.5 | 0.2 | 0.0 |
| 277.8 | A′ | 0.5 | 1.3 | 4.2 | 0.0 | 0.0 | 0.1 |
| 278.6 | A″ | 0.0 | 0.0 | 0.0 | 0.0 | 0.1 | 0.0 |
| 280.7 | A″ | 0.0 | 0.0 | 0.0 | 0.1 | 0.1 | 0.0 |
| 290.1 | A′ | 1.0 | 24.5 | 6.0 | 0.0 | 0.0 | 7.6 |
| 291.0 | A″ | 0.0 | 0.0 | 0.0 | 0.6 | 1.9 | 0.0 |
| 296.0 | A′ | 6.9 | 8.3 | 6.9 | 0.0 | 0.0 | 2.9 |
| 298.0 | A′ | 13.0 | 4.1 | 0.5 | 0.0 | 0.0 | 0.0 |
| 298.5 | A″ | 0.0 | 0.0 | 0.0 | 0.0 | 0.1 | 0.0 |
| 300.4 | A″ | 0.0 | 0.0 | 0.0 | 0.2 | 0.0 | 0.0 |
| 301.9 | A″ | 0.0 | 0.0 | 0.0 | 0.1 | 0.1 | 0.0 |
| 302.7 | A′ | 2.4 | 12.6 | 4.0 | 0.0 | 0.0 | 8.3 |
| 307.4 | A′ | 1.2 | 0.0 | 1.3 | 0.0 | 0.0 | 0.2 |
| 309.9 | A″ | 0.0 | 0.0 | 0.0 | 0.0 | 0.0 | 0.0 |
| 311.4 | A″ | 0.0 | 0.0 | 0.0 | 0.2 | 0.1 | 0.0 |
| 313.4 | A′ | 7.8 | 0.4 | 4.4 | 0.0 | 0.0 | 0.9 |
| 313.9 | A′ | 8.9 | 1.0 | 17.3 | 0.0 | 0.0 | 0.3 |
| 317.2 | A′ | 2.0 | 2.3 | 2.2 | 0.0 | 0.0 | 5.9 |
| 322.6 | A′ | 0.2 | 14.4 | 7.0 | 0.0 | 0.0 | 0.8 |
| 328.1 | A″ | 0.0 | 0.0 | 0.0 | 0.1 | 0.0 | 0.0 |
| 328.2 | A′ | 0.0 | 8.2 | 4.8 | 0.0 | 0.0 | 5.2 |
| 330.7 | A″ | 0.0 | 0.0 | 0.0 | 1.2 | 0.3 | 0.0 |
| 337.1 | A′ | 2.1 | 0.0 | 0.0 | 0.0 | 0.0 | 0.0 |
| 361.0 | A′ | 0.0 | 0.1 | 0.3 | 0.0 | 0.0 | 0.1 |
| 371.6 | A″ | 0.0 | 0.0 | 0.0 | 0.1 | 0.0 | 0.0 |
| 425.5 | A′ | 0.3 | 0.7 | 0.0 | 0.0 | 0.0 | 0.1 |

The polar modes' values are for transverse waves, and a geometry that makes a longitudinal or an oblique wave would shift them.

The Raman tensors are static ones, which hold for a laser well below the crystal's electronic transitions. On its k-mesh, r²SCAN+rVV10 gives a gap of 0.77 eV and a smallest direct gap of 0.78 eV. The r²SCAN run for the field gives a gap of 0.79 eV on its own mesh. HSE06 gives 1.26 eV, on the mesh of its run in a field. The laser's 2.33 eV is above every gap calculated here, so the crystal is likely to absorb the light and scatter it resonantly.

These gaps are only a guide to where absorption starts, since semilocal functionals tend to make gaps too small, a k-mesh can miss the band edges, and excitons are left out. The modes' frequencies and symmetries don't depend on the laser, but the strengths are those of scattering far from resonance, and a spectrum measured with this laser may have different ones.

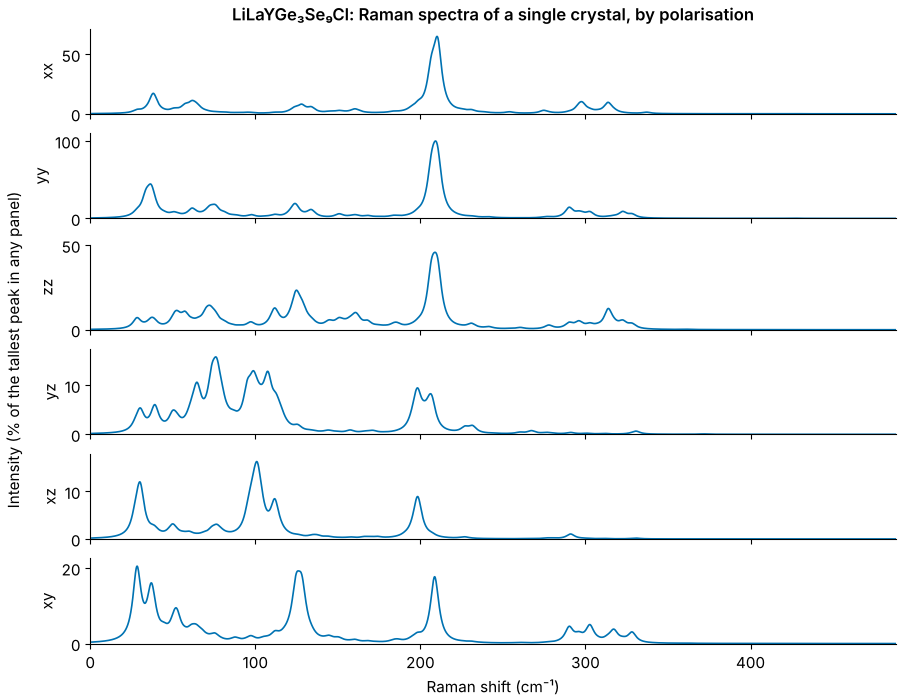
The Raman spectra of a single crystal of ordering F1-1 (Pm) at 532 nm and 300 K, with resonance left out. Each panel's two letters are the Cartesian axes along which the incoming and the scattered light are polarised, and each has its own scale. Lines are drawn 6 cm⁻¹ wide.

## Ordering F1-4 (P1)

It stands for 15% of the polymorph at 300 K. Its modes are its own, so what follows isn't averaged with other orderings.

The modes are from r²SCAN+rVV10, and the response to a field from r²SCAN, in our DFT code.

A single crystal shows a mode's Raman tensor entry by entry. With the laser polarised along i and the analyser along j, a line's area goes as the square of the entry ij, summed over a degenerate mode's partners, times (ν₀ − ν)⁴ (n + 1)/ν, as in a powder. The tensors are those calculated for the Raman spectrum, in the Cartesian axes of the relaxed cell, and are printed in its log.

The largest area is that of the mode at 210 cm⁻¹ (A) in the geometry yy, where the squared entry is 260.5119 Å⁴/amu. With that as 100, at 532 nm and 300 K, the areas are:

| cm⁻¹ | Symmetry | xx | yy | zz | yz | xz | xy |
| --- | --- | --- | --- | --- | --- | --- | --- |
| 26.9 | A | 3.7 | 1.6 | 0.0 | 0.4 | 1.1 | 6.1 |
| 28.8 | A | 39.1 | 19.1 | 0.6 | 0.4 | 1.4 | 1.8 |
| 29.2 | A | 2.2 | 7.9 | 8.3 | 0.8 | 1.3 | 26.2 |
| 30.4 | A | 0.3 | 1.7 | 3.4 | 5.6 | 13.6 | 5.2 |
| 35.3 | A | 4.2 | 16.0 | 1.3 | 0.0 | 0.0 | 1.6 |
| 36.4 | A | 0.1 | 16.1 | 1.8 | 0.0 | 0.0 | 3.6 |
| 38.6 | A | 16.8 | 0.2 | 0.2 | 0.5 | 0.1 | 6.9 |
| 39.4 | A | 0.7 | 0.1 | 0.0 | 4.7 | 1.6 | 0.5 |
| 39.9 | A | 0.1 | 3.7 | 0.7 | 0.1 | 0.0 | 0.8 |
| 41.5 | A | 1.0 | 22.7 | 5.8 | 0.0 | 0.0 | 4.6 |
| 42.0 | A | 6.8 | 1.5 | 7.1 | 0.0 | 0.0 | 13.3 |
| 46.3 | A | 0.2 | 5.0 | 4.1 | 0.0 | 0.1 | 2.4 |
| 47.6 | A | 0.6 | 3.4 | 4.0 | 0.1 | 0.1 | 0.1 |
| 48.6 | A | 0.1 | 0.6 | 0.8 | 3.5 | 2.7 | 0.1 |
| 50.7 | A | 0.7 | 0.0 | 3.6 | 0.1 | 0.9 | 0.9 |
| 53.7 | A | 1.1 | 0.7 | 2.3 | 0.0 | 0.0 | 1.9 |
| 54.4 | A | 0.4 | 0.1 | 0.2 | 0.3 | 0.4 | 0.4 |
| 55.4 | A | 0.1 | 0.1 | 0.1 | 0.0 | 0.0 | 0.1 |
| 56.2 | A | 0.1 | 0.4 | 0.0 | 0.3 | 0.0 | 0.3 |
| 59.2 | A | 0.0 | 0.0 | 0.4 | 0.0 | 0.3 | 0.0 |
| 59.9 | A | 3.3 | 0.1 | 3.6 | 0.0 | 0.0 | 0.2 |
| 60.4 | A | 2.1 | 1.1 | 0.0 | 0.3 | 1.0 | 0.2 |
| 62.0 | A | 1.2 | 0.2 | 0.1 | 0.9 | 0.0 | 0.0 |
| 62.6 | A | 10.4 | 12.1 | 0.1 | 2.4 | 0.1 | 0.3 |
| 63.6 | A | 0.3 | 0.5 | 0.3 | 11.6 | 0.2 | 0.0 |
| 64.2 | A | 0.9 | 0.5 | 1.0 | 0.1 | 0.0 | 0.9 |
| 65.2 | A | 0.7 | 0.1 | 0.6 | 3.2 | 0.0 | 0.3 |
| 66.3 | A | 1.4 | 1.3 | 1.6 | 0.2 | 0.0 | 0.5 |
| 67.4 | A | 0.0 | 1.3 | 0.9 | 1.4 | 0.1 | 0.0 |
| 68.0 | A | 0.2 | 0.0 | 0.0 | 0.1 | 0.1 | 0.1 |
| 69.0 | A | 0.2 | 1.1 | 3.4 | 1.0 | 0.4 | 0.0 |
| 70.0 | A | 1.7 | 1.2 | 1.8 | 0.0 | 0.2 | 1.1 |
| 70.6 | A | 0.7 | 0.2 | 0.6 | 0.0 | 0.0 | 1.0 |
| 71.0 | A | 1.1 | 0.2 | 0.3 | 6.1 | 0.7 | 0.2 |
| 72.2 | A | 0.2 | 0.3 | 0.0 | 1.6 | 0.2 | 0.5 |
| 72.5 | A | 1.1 | 6.5 | 5.3 | 1.4 | 0.1 | 0.1 |
| 74.6 | A | 0.0 | 10.8 | 1.1 | 1.4 | 0.5 | 0.1 |
| 74.8 | A | 0.0 | 0.6 | 0.6 | 3.1 | 0.8 | 0.1 |
| 76.0 | A | 0.1 | 2.8 | 2.2 | 0.6 | 0.1 | 0.0 |
| 76.1 | A | 0.1 | 2.8 | 0.5 | 1.9 | 0.4 | 0.0 |
| 76.8 | A | 0.2 | 0.6 | 0.0 | 0.2 | 0.5 | 0.4 |
| 77.1 | A | 0.0 | 0.8 | 0.5 | 5.8 | 1.5 | 0.0 |
| 77.9 | A | 0.0 | 0.0 | 0.0 | 0.5 | 0.0 | 0.2 |
| 78.7 | A | 0.1 | 0.5 | 1.0 | 1.8 | 0.4 | 0.7 |
| 79.0 | A | 0.0 | 0.5 | 1.8 | 2.2 | 0.1 | 0.3 |
| 81.2 | A | 0.1 | 2.0 | 1.1 | 1.0 | 0.0 | 0.1 |
| 81.7 | A | 0.2 | 2.7 | 1.8 | 0.2 | 0.0 | 0.0 |
| 83.9 | A | 0.0 | 0.0 | 0.4 | 1.7 | 0.5 | 0.0 |
| 84.6 | A | 0.1 | 0.6 | 1.2 | 0.0 | 0.2 | 0.1 |
| 85.9 | A | 0.1 | 0.6 | 0.5 | 1.5 | 0.3 | 0.0 |
| 87.8 | A | 1.3 | 2.8 | 0.2 | 0.1 | 0.0 | 0.4 |
| 89.3 | A | 0.0 | 0.5 | 0.3 | 0.7 | 0.1 | 0.0 |
| 90.3 | A | 0.1 | 0.5 | 0.2 | 0.6 | 0.3 | 0.0 |
| 92.9 | A | 0.3 | 0.0 | 0.8 | 0.3 | 0.1 | 0.1 |
| 93.7 | A | 0.3 | 0.0 | 0.7 | 0.4 | 0.3 | 0.1 |
| 95.5 | A | 0.6 | 0.0 | 0.7 | 4.3 | 1.5 | 0.4 |
| 96.1 | A | 0.4 | 4.1 | 3.2 | 0.2 | 1.7 | 2.0 |
| 96.7 | A | 0.2 | 0.1 | 0.2 | 3.1 | 0.6 | 0.1 |
| 97.1 | A | 0.0 | 0.0 | 0.3 | 1.5 | 0.1 | 0.0 |
| 100.1 | A | 0.0 | 0.5 | 0.2 | 15.3 | 19.4 | 0.2 |
| 100.7 | A | 0.0 | 0.1 | 0.0 | 0.5 | 3.2 | 0.1 |
| 102.8 | A | 0.0 | 0.0 | 0.0 | 1.1 | 0.9 | 0.0 |
| 104.4 | A | 0.3 | 0.4 | 0.4 | 0.0 | 0.3 | 0.8 |
| 105.3 | A | 0.0 | 0.1 | 0.0 | 0.8 | 0.0 | 0.3 |
| 106.5 | A | 0.0 | 0.0 | 0.1 | 15.0 | 0.3 | 0.1 |
| 108.4 | A | 0.0 | 0.4 | 0.1 | 0.0 | 0.9 | 0.1 |
| 109.3 | A | 0.0 | 0.0 | 0.1 | 2.2 | 1.5 | 0.0 |
| 109.9 | A | 0.1 | 0.0 | 0.1 | 2.2 | 2.1 | 0.1 |
| 111.1 | A | 0.0 | 0.2 | 0.3 | 0.3 | 5.1 | 0.0 |
| 111.3 | A | 0.1 | 3.2 | 4.0 | 0.9 | 0.0 | 0.5 |
| 112.5 | A | 1.3 | 1.9 | 2.0 | 0.0 | 0.0 | 1.1 |
| 114.5 | A | 0.1 | 0.0 | 0.0 | 0.2 | 0.2 | 0.0 |
| 115.0 | A | 0.0 | 0.0 | 1.2 | 0.2 | 0.1 | 0.2 |
| 116.0 | A | 0.2 | 0.1 | 0.3 | 0.9 | 0.2 | 0.0 |
| 116.8 | A | 0.0 | 0.0 | 0.0 | 0.8 | 0.8 | 0.4 |
| 117.5 | A | 0.0 | 0.5 | 0.2 | 0.2 | 1.4 | 0.4 |
| 118.5 | A | 0.0 | 0.9 | 0.3 | 0.0 | 0.0 | 3.1 |
| 119.6 | A | 0.4 | 2.3 | 1.8 | 0.0 | 0.1 | 0.1 |
| 120.3 | A | 1.1 | 0.2 | 0.3 | 0.3 | 0.3 | 0.7 |
| 120.9 | A | 0.6 | 0.1 | 0.0 | 0.0 | 0.0 | 0.0 |
| 121.0 | A | 0.2 | 1.1 | 0.2 | 0.1 | 0.0 | 0.1 |
| 123.2 | A | 0.0 | 1.0 | 0.7 | 0.2 | 0.1 | 3.6 |
| 124.7 | A | 0.7 | 1.5 | 0.6 | 1.4 | 0.5 | 0.3 |
| 125.4 | A | 2.0 | 17.5 | 25.6 | 0.0 | 0.0 | 14.2 |
| 126.2 | A | 8.5 | 10.8 | 1.0 | 0.0 | 0.1 | 1.3 |
| 128.4 | A | 0.1 | 0.2 | 0.2 | 0.0 | 0.0 | 2.2 |
| 129.0 | A | 3.4 | 0.3 | 10.0 | 0.0 | 0.0 | 11.1 |
| 130.7 | A | 0.4 | 0.0 | 2.2 | 0.0 | 0.1 | 1.0 |
| 133.7 | A | 4.1 | 6.5 | 5.2 | 0.0 | 0.0 | 1.0 |
| 134.4 | A | 0.2 | 0.0 | 0.0 | 0.0 | 0.1 | 0.0 |
| 135.2 | A | 0.8 | 1.4 | 0.6 | 0.1 | 0.0 | 0.2 |
| 135.7 | A | 0.6 | 1.9 | 1.3 | 0.1 | 0.0 | 0.2 |
| 136.4 | A | 0.0 | 0.1 | 0.2 | 0.0 | 0.6 | 0.0 |
| 140.7 | A | 0.0 | 0.0 | 0.0 | 0.0 | 0.0 | 0.0 |
| 142.3 | A | 0.0 | 0.7 | 0.0 | 0.0 | 0.0 | 0.0 |
| 143.1 | A | 0.0 | 0.2 | 0.1 | 0.0 | 0.0 | 0.0 |
| 145.6 | A | 0.6 | 0.1 | 2.3 | 0.0 | 0.0 | 0.6 |
| 146.4 | A | 0.2 | 0.0 | 1.1 | 0.3 | 0.2 | 0.4 |
| 146.9 | A | 0.7 | 0.3 | 4.3 | 0.0 | 0.0 | 0.7 |
| 147.5 | A | 0.6 | 0.1 | 1.0 | 0.0 | 0.0 | 0.0 |
| 148.1 | A | 0.6 | 0.2 | 0.9 | 0.0 | 0.2 | 0.1 |
| 148.9 | A | 0.3 | 0.5 | 0.9 | 0.1 | 0.0 | 0.2 |
| 150.5 | A | 0.0 | 0.0 | 0.0 | 0.4 | 0.1 | 0.0 |
| 151.0 | A | 0.4 | 4.5 | 1.0 | 0.0 | 0.0 | 0.4 |
| 152.2 | A | 0.0 | 0.0 | 0.4 | 0.0 | 0.0 | 0.0 |
| 153.3 | A | 0.9 | 0.0 | 0.4 | 0.0 | 0.0 | 0.0 |
| 155.9 | A | 0.0 | 1.1 | 0.9 | 0.0 | 0.2 | 0.2 |
| 158.7 | A | 0.1 | 0.1 | 0.0 | 0.3 | 0.0 | 0.1 |
| 159.6 | A | 3.1 | 1.8 | 4.0 | 0.0 | 0.0 | 0.2 |
| 161.0 | A | 0.9 | 1.6 | 0.5 | 0.3 | 0.0 | 0.3 |
| 161.9 | A | 0.0 | 0.1 | 0.4 | 0.0 | 0.0 | 0.0 |
| 162.8 | A | 0.1 | 0.2 | 0.1 | 0.0 | 0.1 | 0.0 |
| 165.0 | A | 1.1 | 3.5 | 5.6 | 0.1 | 0.1 | 0.2 |
| 166.2 | A | 0.2 | 1.3 | 1.8 | 0.0 | 0.0 | 0.1 |
| 166.6 | A | 0.0 | 0.0 | 0.0 | 0.3 | 0.1 | 0.0 |
| 168.2 | A | 0.4 | 0.5 | 1.9 | 0.3 | 0.1 | 0.1 |
| 169.0 | A | 0.0 | 0.2 | 0.0 | 0.2 | 0.0 | 0.0 |
| 171.5 | A | 0.0 | 0.1 | 0.0 | 0.1 | 0.0 | 0.1 |
| 174.1 | A | 0.2 | 0.4 | 1.7 | 0.0 | 0.0 | 0.0 |
| 177.6 | A | 0.0 | 2.4 | 2.8 | 0.0 | 0.0 | 0.2 |
| 179.1 | A | 0.5 | 0.0 | 0.0 | 0.0 | 0.0 | 0.0 |
| 182.4 | A | 0.5 | 1.2 | 0.2 | 0.0 | 0.0 | 0.0 |
| 183.1 | A | 0.1 | 0.1 | 0.8 | 0.0 | 0.1 | 0.3 |
| 184.9 | A | 0.4 | 1.1 | 2.6 | 0.0 | 0.0 | 0.3 |
| 186.7 | A | 0.8 | 0.1 | 0.1 | 0.0 | 0.0 | 0.2 |
| 187.5 | A | 0.0 | 0.0 | 0.0 | 0.1 | 0.2 | 0.0 |
| 191.9 | A | 0.1 | 0.1 | 0.1 | 0.1 | 0.3 | 0.2 |
| 192.4 | A | 0.0 | 0.5 | 0.7 | 0.5 | 0.8 | 0.0 |
| 193.5 | A | 0.7 | 0.2 | 0.6 | 1.1 | 0.8 | 0.1 |
| 194.3 | A | 0.1 | 0.1 | 0.2 | 0.7 | 0.0 | 0.0 |
| 195.9 | A | 0.0 | 0.1 | 0.0 | 0.0 | 0.0 | 0.1 |
| 197.1 | A | 1.1 | 0.1 | 0.0 | 0.1 | 2.8 | 0.2 |
| 197.5 | A | 0.1 | 0.1 | 0.0 | 9.4 | 8.6 | 0.0 |
| 198.4 | A | 1.5 | 5.5 | 0.8 | 0.0 | 0.1 | 1.3 |
| 199.2 | A | 0.6 | 0.2 | 0.0 | 0.1 | 0.2 | 0.0 |
| 199.8 | A | 1.1 | 0.1 | 0.1 | 0.6 | 0.2 | 1.0 |
| 201.8 | A | 1.5 | 1.7 | 1.3 | 1.2 | 0.3 | 0.3 |
| 204.6 | A | 2.1 | 5.8 | 3.3 | 5.0 | 0.0 | 0.0 |
| 204.9 | A | 12.6 | 23.4 | 15.9 | 0.6 | 0.0 | 1.3 |
| 206.9 | A | 10.4 | 14.6 | 7.1 | 7.0 | 0.1 | 0.0 |
| 208.2 | A | 0.4 | 12.3 | 4.3 | 0.0 | 0.0 | 20.8 |
| 209.0 | A | 0.2 | 34.5 | 2.3 | 0.0 | 0.0 | 0.1 |
| 209.5 | A | 91.6 | 100.0 | 55.0 | 0.1 | 0.0 | 3.9 |
| 216.3 | A | 0.1 | 0.3 | 0.0 | 0.0 | 0.0 | 0.1 |
| 221.2 | A | 2.6 | 1.8 | 0.9 | 0.0 | 0.0 | 0.3 |
| 223.4 | A | 0.4 | 0.4 | 0.1 | 0.1 | 0.1 | 0.0 |
| 225.7 | A | 0.2 | 0.4 | 0.7 | 0.1 | 0.1 | 0.0 |
| 226.7 | A | 0.0 | 0.1 | 0.3 | 1.1 | 0.6 | 0.1 |
| 229.8 | A | 0.1 | 0.1 | 0.8 | 1.4 | 0.0 | 0.2 |
| 231.7 | A | 1.6 | 0.9 | 2.8 | 0.2 | 0.1 | 0.2 |
| 234.4 | A | 0.2 | 0.1 | 0.0 | 0.0 | 0.0 | 0.0 |
| 237.1 | A | 1.1 | 1.1 | 0.1 | 0.1 | 0.1 | 0.0 |
| 237.8 | A | 0.6 | 0.0 | 0.1 | 0.0 | 0.0 | 0.3 |
| 241.4 | A | 0.2 | 0.6 | 0.8 | 0.0 | 0.0 | 0.1 |
| 244.0 | A | 0.1 | 0.1 | 0.2 | 0.2 | 0.5 | 0.0 |
| 252.3 | A | 1.2 | 0.1 | 1.5 | 0.0 | 0.0 | 0.1 |
| 253.0 | A | 0.7 | 0.3 | 0.4 | 0.0 | 0.0 | 0.2 |
| 257.6 | A | 0.0 | 0.0 | 0.0 | 0.0 | 0.0 | 0.0 |
| 259.9 | A | 0.0 | 0.0 | 0.0 | 0.5 | 0.0 | 0.0 |
| 266.8 | A | 0.0 | 0.0 | 0.0 | 0.5 | 0.0 | 0.0 |
| 273.0 | A | 0.1 | 0.0 | 0.1 | 0.0 | 0.0 | 0.0 |
| 275.3 | A | 2.9 | 1.3 | 0.0 | 0.1 | 0.1 | 0.1 |
| 276.1 | A | 0.7 | 0.0 | 0.1 | 0.2 | 0.1 | 0.0 |
| 276.1 | A | 0.2 | 0.9 | 0.5 | 0.0 | 0.2 | 0.0 |
| 278.2 | A | 0.1 | 0.2 | 1.5 | 0.0 | 0.0 | 0.0 |
| 278.6 | A | 0.0 | 0.0 | 0.0 | 0.1 | 0.1 | 0.0 |
| 280.8 | A | 0.0 | 0.1 | 0.1 | 0.0 | 0.0 | 0.0 |
| 290.2 | A | 1.1 | 14.1 | 4.6 | 0.0 | 0.1 | 5.5 |
| 291.7 | A | 0.2 | 0.6 | 0.3 | 0.7 | 1.3 | 0.3 |
| 295.3 | A | 4.0 | 5.7 | 5.1 | 0.1 | 0.0 | 2.7 |
| 295.7 | A | 0.4 | 0.6 | 0.6 | 0.2 | 0.0 | 0.7 |
| 296.7 | A | 0.3 | 0.1 | 0.2 | 0.1 | 0.0 | 0.0 |
| 298.7 | A | 6.1 | 4.5 | 0.0 | 0.0 | 0.0 | 0.2 |
| 300.8 | A | 2.5 | 0.3 | 0.0 | 0.0 | 0.0 | 0.1 |
| 302.1 | A | 3.6 | 10.6 | 6.4 | 0.0 | 0.0 | 4.1 |
| 306.7 | A | 0.2 | 3.8 | 0.0 | 0.0 | 0.0 | 3.8 |
| 309.5 | A | 0.0 | 0.0 | 0.0 | 0.0 | 0.0 | 0.1 |
| 311.3 | A | 0.5 | 0.4 | 0.4 | 0.2 | 0.1 | 0.3 |
| 313.0 | A | 11.3 | 2.3 | 12.0 | 0.0 | 0.0 | 2.2 |
| 314.4 | A | 0.2 | 0.0 | 0.2 | 0.0 | 0.0 | 1.3 |
| 314.8 | A | 0.1 | 0.2 | 0.0 | 0.0 | 0.0 | 1.0 |
| 321.8 | A | 0.4 | 11.3 | 2.9 | 0.0 | 0.0 | 0.4 |
| 324.3 | A | 0.1 | 3.1 | 1.4 | 0.1 | 0.0 | 1.8 |
| 327.9 | A | 0.0 | 1.5 | 1.0 | 0.6 | 0.2 | 1.3 |
| 328.5 | A | 0.0 | 1.3 | 0.5 | 0.1 | 0.0 | 0.9 |
| 332.9 | A | 1.8 | 0.3 | 0.0 | 0.0 | 0.0 | 0.0 |
| 359.1 | A | 0.0 | 0.1 | 0.2 | 0.0 | 0.0 | 0.1 |
| 372.8 | A | 0.0 | 0.0 | 0.0 | 0.1 | 0.0 | 0.0 |
| 426.4 | A | 0.2 | 0.5 | 0.0 | 0.0 | 0.0 | 0.0 |

The polar modes' values are for transverse waves, and a geometry that makes a longitudinal or an oblique wave would shift them.

The Raman tensors are static ones, which hold for a laser well below the crystal's electronic transitions. On its k-mesh, r²SCAN+rVV10 gives a gap of 0.80 eV and a smallest direct gap of 0.82 eV. The r²SCAN run for the field gives a gap of 0.82 eV on its own mesh. HSE06 gives 1.30 eV, on the mesh of its run in a field. The laser's 2.33 eV is above every gap calculated here, so the crystal is likely to absorb the light and scatter it resonantly.

These gaps are only a guide to where absorption starts, since semilocal functionals tend to make gaps too small, a k-mesh can miss the band edges, and excitons are left out. The modes' frequencies and symmetries don't depend on the laser, but the strengths are those of scattering far from resonance, and a spectrum measured with this laser may have different ones.

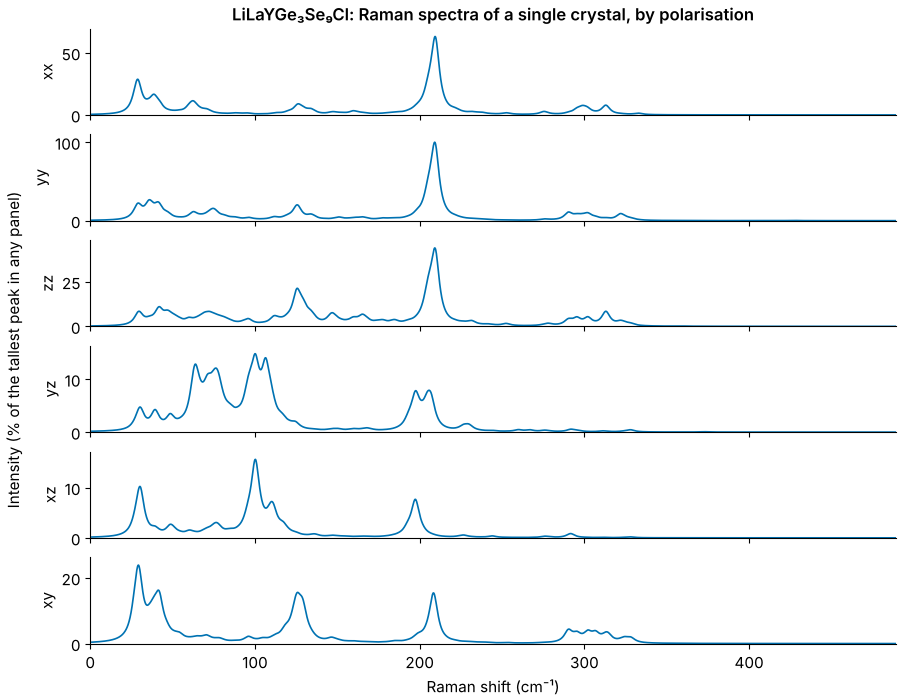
The Raman spectra of a single crystal of ordering F1-4 (P1) at 532 nm and 300 K, with resonance left out. Each panel's two letters are the Cartesian axes along which the incoming and the scattered light are polarised, and each has its own scale. Lines are drawn 6 cm⁻¹ wide.
